# Polymorphs under pressure: K3AgSe2O6, polymorph F2

DFT here is VASP in r²SCAN+rVV10.

The nominal charges in K3AgSe2O6 are K +1, Ag +1, Se +4 and O -2.

## The polymorphs of K3AgSe2O6 under pressure

Pressure favours the denser polymorph, since its free energy rises at a rate equal to its volume. All are counted from F2, which has the lowest free energy at 300 K among those calculated in DFT, though it need not have the lowest static energy. To first order, one that lies ΔF above it and differs in volume by ΔV overtakes it at P = −ΔF/ΔV, where one GPa times one Å³ is 6.2415 meV. The static energy ΔE gives a second estimate, without vibrations or the orderings' entropy.

No new runs are needed for this. A static energy is that of the polymorph's lowest state, as it was relaxed for the ranking in r²SCAN+rVV10, with no spin–orbit coupling, and a volume is the mean over its states by their shares at 300 K. The free energies are those of the polymorphs' ranking, which adds the learned potential's harmonic vibrations and the orderings' entropy to DFT's energies. A relaxation settles a volume only roughly, so a ΔV within a chosen 0.5%, here 0.087 Å³/atom, is taken to leave the crossing unresolved.

| polymorph | volume (Å³/atom) | ΔV (Å³/atom) | ΔF at 300 K (meV/atom) | static ΔE (meV/atom) | crossing at 300 K (GPa) | static crossing (GPa) |
| --- | --- | --- | --- | --- | --- | --- |
| F2 | 17.366 | 0.000 | 0.00 | 0.00 | — | — |
| F1 | 17.584 | +0.218 | +2.90 | +1.13 | none | none |
| S28 | 17.713 | +0.347 | +4.10 | +3.59 | none | none |
| F3 | 17.164 | -0.202 | +6.67 | +1.63 | 5.29 | 1.29 |
| S39 | 17.424 | +0.058 | +8.16 | +6.98 | unresolved | unresolved |
| S21 | 17.033 | -0.333 | +8.64 | +4.66 | 4.16 | 2.24 |
| S22 | 17.364 | -0.002 | +9.02 | +4.53 | unresolved | unresolved |
| S25 | 17.178 | -0.188 | +10.03 | +5.73 | above 6.4 | 4.88 |
| S36 | 17.166 | -0.200 | +10.12 | +6.56 | above 6.4 | 5.26 |
| S699 | 17.265 | -0.101 | +10.20 | +23.57 | above 6.4 | above 6.4 |
| S377 | 17.371 | +0.005 | +10.33 | +13.48 | unresolved | unresolved |
| S442 | 17.704 | +0.338 | +13.09 | +12.13 | none | none |
| S1102 | 17.102 | -0.264 | +27.70 | +27.20 | above 6.4 | above 6.4 |

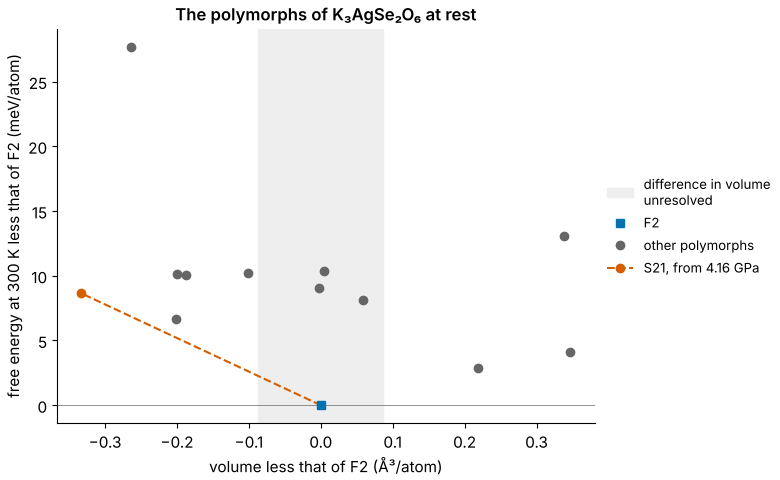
Each polymorph's free energy at 300 K against its static volume, both counted from those of F2. Pressure favours the points to the left. A dashed line leads to each polymorph that takes over, and its steepness is proportional to the pressure at which it does.

First order neglects that two polymorphs may compress differently, so it holds only at a pressure that is small beside the bulk modulus. That of F2 is 32.1 GPa, and the order is followed to a fifth of it, 6.4 GPa. At 300 K, S21 takes over from F2 at 8.64/(0.333 × 6.2415) = 4.16 GPa. Moving their difference in volume by 0.087 either way makes that 3.30 to 5.63 GPa, and each meV per atom of error in their free energies moves it by 0.48 GPa. Allowing for a volume that is up to 0.087 Å³/atom smaller than calculated, F3 might overtake F2 below 4.16 GPa.

A takeover at over about a twelfth of the bulk modulus can be far off in first order, or not happen at all. The less dense polymorph is often the softer, so the difference in volume shrinks under pressure, which no range here covers.

### How far to trust it

The thermal terms are the learned potential's and harmonic, which is poor for a polymorph with soft modes, and nothing here measures their error. The volumes are static ones at rest, so thermal expansion is left out. Only polymorphs that were calculated in DFT are compared, so a denser one that is high at rest would be missed, and so would decomposition into other compounds.
